# Polymorphs under pressure: Be2VBr8, polymorph S69

DFT here is VASP in r²SCAN+rVV10.

The nominal charges in Be2VBr8 are Be +2, V +4 and Br -1.

## The polymorphs of Be2VBr8 under pressure

Pressure favours the denser polymorph, since its free energy rises at a rate equal to its volume. All are counted from S69, which has the lowest free energy at 300 K among those calculated in DFT, though it need not have the lowest static energy. To first order, one that lies ΔF above it and differs in volume by ΔV overtakes it at P = −ΔF/ΔV, where one GPa times one Å³ is 6.2415 meV. The static energy ΔE gives a second estimate, without vibrations or the orderings' entropy.

No new runs are needed for this. A static energy is that of the polymorph's lowest state, as it was relaxed for the ranking in r²SCAN+rVV10 without a U and with spins started parallel, with no spin–orbit coupling, and a volume is the mean over its states by their shares at 300 K. The free energies are those of the polymorphs' ranking, which adds the learned potential's harmonic vibrations and the orderings' entropy to DFT's energies. A relaxation settles a volume only roughly, so a ΔV within a chosen 0.5%, here 0.147 Å³/atom, is taken to leave the crossing unresolved.

| polymorph | volume (Å³/atom) | ΔV (Å³/atom) | ΔF at 300 K (meV/atom) | static ΔE (meV/atom) | crossing at 300 K (GPa) | static crossing (GPa) |
| --- | --- | --- | --- | --- | --- | --- |
| S69 | 29.471 | 0.000 | 0.00 | 0.00 | — | — |
| S63 | 29.354 | -0.117 | +1.09 | +0.58 | unresolved | unresolved |
| S58 | 29.336 | -0.135 | +1.11 | +0.43 | unresolved | unresolved |
| S65 | 29.346 | -0.125 | +1.69 | +1.22 | unresolved | unresolved |
| S57 | 29.388 | -0.083 | +2.64 | +1.92 | unresolved | unresolved |
| S154 | 30.075 | +0.604 | +3.61 | +6.03 | none | none |
| S62 | 29.408 | -0.063 | +6.75 | +6.47 | unresolved | unresolved |
| S1 | 26.726 | -2.745 | +10.69 | -0.54 | 0.62 | already lower |
| S2 | 26.756 | -2.715 | +11.01 | -0.14 | 0.65 | already lower |
| S5 | 26.793 | -2.678 | +11.08 | +0.13 | 0.66 | 0.01 |
| S4 | 26.855 | -2.616 | +11.17 | +0.32 | 0.68 | 0.02 |
| S3 | 26.774 | -2.697 | +11.31 | +0.06 | 0.67 | 0.00 |
| S7 | 26.778 | -2.693 | +11.53 | +0.24 | 0.69 | 0.01 |
| S8 | 26.778 | -2.693 | +11.55 | +0.33 | 0.69 | 0.02 |
| S6 | 26.784 | -2.687 | +11.68 | +0.33 | 0.70 | 0.02 |
| S75 | 27.052 | -2.419 | +13.55 | +3.76 | 0.90 | 0.25 |
| S38 | 30.111 | +0.640 | +33.45 | +29.05 | none | none |

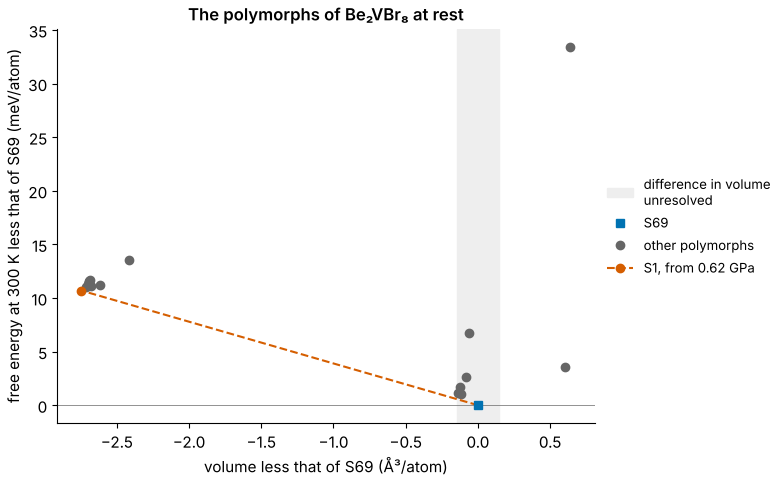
Each polymorph's free energy at 300 K against its static volume, both counted from those of S69. Pressure favours the points to the left. A dashed line leads to each polymorph that takes over, and its steepness is proportional to the pressure at which it does.

First order neglects that two polymorphs may compress differently, so it holds only at a pressure that is small beside the bulk modulus. That of S69 is 10.0 GPa, and the order is followed to a fifth of it, 2.0 GPa. At 300 K, S1 takes over from S69 at 10.69/(2.745 × 6.2415) = 0.62 GPa. Moving their difference in volume by 0.147 either way makes that 0.59 to 0.66 GPa, and each meV per atom of error in their free energies moves it by 0.06 GPa. Allowing for a volume that is up to 0.147 Å³/atom smaller than calculated, S2 might overtake S69 below 0.62 GPa. Allowing for a volume that is up to 0.147 Å³/atom smaller than calculated, S2, S5, S3, S7, S8 and S6 might overtake S1 below 2.0 GPa.

### How far to trust it

The thermal terms are the learned potential's and harmonic, which is poor for a polymorph with soft modes, and nothing here measures their error. The volumes are static ones at rest, so thermal expansion is left out. Only polymorphs that were calculated in DFT are compared, so a denser one that is high at rest would be missed, and so would decomposition into other compounds. The first-order comparison has no U, whose effect on that order wasn't calculated.

Further known sources of error: the choice of spin order or orbital filling.
